# Inelastic neutron scattering: LiSn2Pd2Cl9, polymorph S1

The nominal charges in LiSn2Pd2Cl9 are Li +1, Sn +2, Pd +2 and Cl -1.

The phonons here are calculated in the learned interatomic potential that was used for the structure search.

A neutron that creates a phonon loses that phonon's energy, so the scattering at each momentum transfer Q maps the spectrum. For one mode of angular frequency ω and eigenvector e, the strength is |Σ b·exp(−Q·U·Q/2)·(Q·e)/√m|²·(n + 1)·ħ/(2ω). Σ runs over the primitive cell's N atoms, b is the natural element's coherent scattering length in pymatgen's table, U the atom's mean square displacement, m its mass and n the mode's occupation. The dynamical matrix is taken at Q with the atoms' positions in its phases, so e already holds the phase factor through which the atoms interfere. S(Q, E) is the sum of the strengths in an energy bin, averaged over the directions of Q, and divided by N and by the bin's width. Modes under 0.1 THz are left out.

## Polymorph S1

The phonons are the learned potential's, from a supercell of 1582 atoms. In each of 40 shells of Q, 0.25 1/Å thick, 100 vectors were drawn at random. The table gives S(Q, E) in thousandths of fm² per meV and atom, averaged over ranges of Q in 1/Å. Empty rows are skipped. Below the optical modes the scattering comes from few of the vectors, and is the least sure. Warming fills the low modes, but its thermal factor also weakens every one-phonon line, so the warm spectrum can lie under the cold one at high energies.

| Energy (meV) | 20 K, Q 0 to 2 | 20 K, Q 2 to 4 | 20 K, Q 4 to 6 | 20 K, Q 6 to 8 | 20 K, Q 8 to 10 | 300 K, Q 2 to 10 |
| --- | --- | --- | --- | --- | --- | --- |
| 0.0 to 1.3 | 3.7 | 63.5 | 251.6 | 179.3 | 493.2 | 749.3 |
| 1.3 to 2.5 | 16.0 | 182.4 | 370.4 | 871.5 | 1140.9 | 1354.9 |
| 2.5 to 3.8 | 30.1 | 310.3 | 716.0 | 1166.7 | 1661.3 | 1558.3 |
| 3.8 to 5.0 | 20.5 | 205.2 | 452.0 | 819.0 | 1077.4 | 887.2 |
| 5.0 to 6.3 | 16.9 | 148.6 | 347.7 | 559.8 | 777.0 | 524.3 |
| 6.3 to 7.5 | 20.8 | 156.8 | 386.4 | 624.7 | 882.2 | 469.0 |
| 7.5 to 8.8 | 19.7 | 159.1 | 390.1 | 648.8 | 923.2 | 432.0 |
| 8.8 to 10.0 | 15.1 | 116.5 | 274.1 | 524.6 | 678.5 | 286.4 |
| 10.0 to 11.3 | 14.6 | 110.1 | 253.7 | 430.9 | 646.6 | 231.3 |
| 11.3 to 12.5 | 11.1 | 85.5 | 228.9 | 386.9 | 496.6 | 177.1 |
| 12.5 to 13.8 | 10.9 | 81.9 | 201.4 | 359.8 | 489.8 | 161.4 |
| 13.8 to 15.0 | 13.1 | 99.0 | 238.4 | 396.7 | 539.0 | 162.3 |
| 15.0 to 16.3 | 13.4 | 85.3 | 224.7 | 381.3 | 504.0 | 141.5 |
| 16.3 to 17.5 | 7.1 | 45.6 | 111.2 | 187.1 | 259.7 | 72.8 |
| 17.5 to 18.8 | 8.9 | 57.5 | 141.4 | 260.0 | 351.4 | 97.8 |
| 18.8 to 20.0 | 4.4 | 25.3 | 62.0 | 99.9 | 160.1 | 41.6 |
| 20.0 to 21.3 | 4.7 | 30.7 | 73.7 | 122.4 | 175.1 | 45.3 |
| 21.3 to 22.6 | 6.3 | 41.6 | 105.6 | 187.9 | 247.3 | 65.0 |
| 22.6 to 23.8 | 0.7 | 5.5 | 13.7 | 25.0 | 32.5 | 8.1 |
| 23.8 to 25.1 | 8.0 | 55.5 | 132.5 | 222.4 | 337.1 | 85.5 |
| 25.1 to 26.3 | 2.7 | 17.4 | 42.4 | 74.9 | 100.5 | 25.9 |
| 26.3 to 27.6 | 0.5 | 4.4 | 10.4 | 16.8 | 24.3 | 5.5 |
| 28.8 to 30.1 | 2.1 | 11.8 | 30.2 | 54.0 | 81.1 | 17.4 |
| 30.1 to 31.3 | 2.6 | 14.2 | 38.4 | 66.2 | 96.9 | 23.8 |
| 33.8 to 35.1 | 2.0 | 11.9 | 27.7 | 53.0 | 80.1 | 14.7 |
| 35.1 to 36.3 | 5.0 | 38.4 | 84.2 | 160.3 | 220.7 | 43.3 |
| 36.3 to 37.6 | 3.9 | 24.3 | 64.9 | 104.8 | 152.3 | 30.4 |
| 38.8 to 40.1 | 2.7 | 14.6 | 40.3 | 66.1 | 93.7 | 15.8 |
| 40.1 to 41.4 | 2.4 | 13.3 | 38.3 | 61.4 | 84.3 | 15.5 |
| 41.4 to 42.6 | 7.1 | 32.1 | 92.6 | 150.3 | 223.1 | 40.6 |
| 42.6 to 43.9 | 0.5 | 2.5 | 7.2 | 15.5 | 19.6 | 3.5 |
| 43.9 to 45.1 | 3.6 | 20.9 | 53.9 | 97.6 | 132.6 | 23.9 |
| 45.1 to 46.4 | 3.9 | 20.2 | 56.0 | 90.8 | 122.5 | 21.8 |
| 46.4 to 47.6 | 1.8 | 9.0 | 23.7 | 37.3 | 53.1 | 8.9 |
| 47.6 to 48.9 | 0.3 | 0.9 | 3.4 | 5.9 | 6.5 | 1.2 |

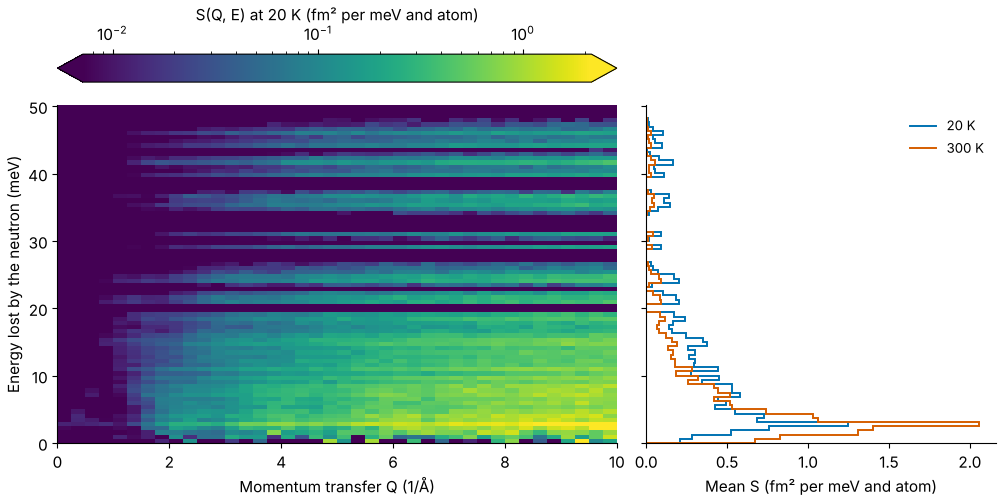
The coherent one-phonon scattering by a powder of S1 at 20 K (left, on a logarithmic scale), and its mean over Q from 2 to 10 1/Å at two temperatures (right). The speckle comes from sampling 100 vectors in each shell of Q.

These are the peaks of the mean spectrum at 20 K. A peak is a bin, 0.63 meV wide, that stands over three combined standard errors above the dip between it and any higher one. The search starts after the first bin that lies wholly above 0.1 THz, and at most the ten highest are listed.

| Energy (meV) | THz | S (fm² per meV and atom) | Standard error of S over ten batches of directions |
| --- | --- | --- | --- |
| 2.8 | 0.68 | 1.2448 | ±0.0372 |
| 6.0 | 1.44 | 0.4928 | ±0.0095 |
| 7.2 | 1.74 | 0.5784 | ±0.0099 |
| 9.7 | 2.35 | 0.4496 | ±0.0135 |
| 11.0 | 2.65 | 0.4437 | ±0.0097 |
| 13.5 | 3.26 | 0.3000 | ±0.0071 |
| 14.7 | 3.56 | 0.3776 | ±0.0079 |
| 18.5 | 4.47 | 0.2403 | ±0.0062 |
| 21.0 | 5.08 | 0.2009 | ±0.0064 |
| 24.1 | 5.83 | 0.1999 | ±0.0049 |

## Limits

As a test, six supercells were drawn from the harmonic phonons' own distribution of displacements, with zero-point motion. This is the rms force that the harmonic constants miss in them, as a share of the whole, at the first of 100, 300 and 600 K where it passes 40%. The test's supercell is smaller than the phonons', and has harmonic constants of its own. A large share need not shift an element's mean frequency much.

| T (K) | All atoms of S1 | Li | Cl | Pd | Sn |
| --- | --- | --- | --- | --- | --- |
| 100 | 21% | 40% | 22% | 16% | 19% |
| 600 | 48% | 83% | 50% | 33% | 40% |

The bars cover the sampling alone. Incoherent scattering, absorption, scattering by several phonons and the modes' widths are left out, as is which Q and E an instrument can reach. In S1 48% of the rms force at 600 K isn't harmonic, so its values at that temperature and above are rough. For Li in S1 40% of the rms force isn't harmonic at 100 K, so that element's motion is rough from there. No separate long-range electric term is added to the phonons, so the splitting of longitudinal from transverse optical modes is missing at Γ and rough near it.


Relaxed in the learned potential, S1 has the same structure as S2, with no atom over 0.01 Å from its counterpart. So these values
  are that one structure's, and can't tell those polymorphs apart.